# Growing a film: the amorphous limit and substrates: CaAlSClO, polymorph S2

The nominal charges in CaAlSClO are Ca +2, Al +3, S -2, Cl -1 and O -2.

Five copies of S1, of 100 atoms each, were melted in the learned potential at 3200 K, which is superheated and no melting point, and held there for 8 ps. Each liquid was relaxed as it stood, and also cooled from 2400 to 640 K at 55 K/ps and then relaxed.

To melt it, the crystal was expanded and heated in steps. The slowest element's mean square displacement in each step, as the median of the five, and then in each held liquid over its second half:
```
1200 K  0.20 Å²
1600 K  0.26 Å²
2000 K  0.62 Å²
2500 K  1.89 Å²
3200 K  8.32 Å²
in the liquids: 16.7 5.9 14.1 12.8 18.4 Å²
```

Energies in meV/atom at 0 K. Strongest Bragg peak (S1 has 0.53; above 0.5 not counted as a glass). Share of the nominal anions bonded to another one.
```
melt  quench   E - E(S1)  V/V(S1)  Bragg peak  paired anions
   1  at once     +164.0     0.97        0.08           0.00
   2  at once     +189.7     0.97        0.09           0.00
   3  at once     +174.6     1.02        0.08           0.00
   4  at once     +198.4     0.96        0.07           0.00
   5  at once     +202.1     1.04        0.08           0.00
   1  cooled       +97.9     0.95        0.08           0.00
   2  cooled      +104.5     0.94        0.08           0.00
   3  cooled      +113.3     0.96        0.09           0.00
   4  cooled       +95.6     0.94        0.09           0.00
   5  cooled      +109.1     0.94        0.09           0.00
at once: 5 glasses, lowest +164.0, mean +185.8, standard deviation 16.1
cooled: 5 glasses, lowest +95.6, mean +104.1, standard deviation 7.4
```

The samples are small and were cooled in picoseconds, so a real amorphous film would lie lower, and the limit is an upper bound. The standard deviation is between melts, and leaves out the error of the potential. Only lattices were compared, with nothing calculated of the interface or of reactions at it. Matches in large cells often arise by chance.

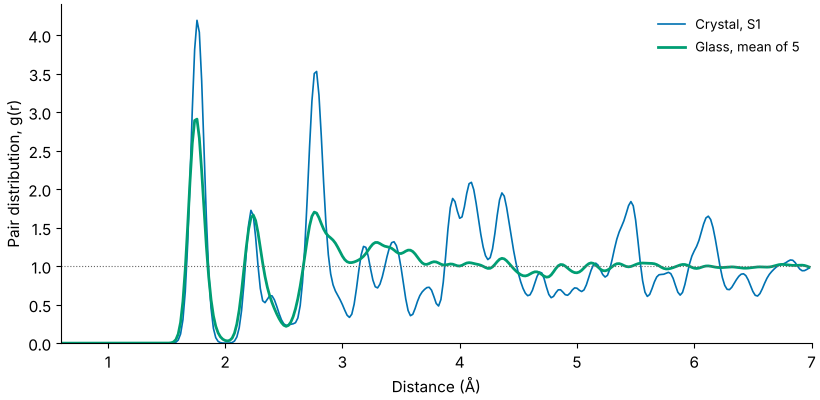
The pair distribution of all atoms in S1 and in the cooled glasses, broadened by 0.05 Å.

Each close polymorph's matches follow. Planes are indexed in the conventional cell on the first line, and a positive strain stretches the film.

```
S2: P1, a b c 7.382 11.366 15.669, angles 96.8 97.9 102.2, from DFT
substrate  face        film plane  cells, film:substrate  area (Å²)  film's strains (%)
Pt         (1 1 1)     (0 0 1)                      1:12       80.2  +0.39 -2.58
substrates that match: 1 of 29
```

```
S3: P1, a b c 7.366 11.381 16.139, angles 71.1 85.4 77.8, from DFT
substrate  face        film plane  cells, film:substrate  area (Å²)  film's strains (%)
Pt         (1 1 1)     (0 0 1)                      1:12       80.2  +0.52 -2.64
substrates that match: 1 of 29
```

```
S5: P1, a b c 7.403 11.361 16.098, angles 70.1 86.1 77.5, from DFT
substrate  face        film plane  cells, film:substrate  area (Å²)  film's strains (%)
Pt         (1 1 1)     (0 0 1)                      1:12       80.2  +0.42 -2.75
substrates that match: 1 of 29
```

```
S6: P1, a b c 7.371 11.334 15.593, angles 79.9 84.6 78.0, from DFT
substrate  face        film plane  cells, film:substrate  area (Å²)  film's strains (%)
Pt         (1 1 1)     (0 0 1)                      1:12       80.2  +0.37 -2.22
Cu         (1 1 1)     (0 1 0)                      1:21      115.3  +2.63 -1.82
substrates that match: 2 of 29
```

```
S4: P1, a b c 7.361 11.560 15.727, angles 92.7 101.3 103.6, from DFT
substrates that match: 0 of 29
```

```
S1: C2, a b c 14.045 5.480 11.752, angles 90.0 96.1 90.0, from DFT
substrate  face        film plane  cells, film:substrate  area (Å²)  film's strains (%)
SrTiO3     (1 1 0)     (1 0 0)                       1:3       64.4  +0.57 -0.52
GaP        (1 1 0)     (1 0 0)                       1:3       62.8  -0.75 -1.82
Si         (1 1 0)     (1 0 0)                       1:3       62.6  -0.83 -1.90
CaF2       (1 1 0)     (1 0 0)                       1:3       62.1  -1.23 -2.29
KTaO3      (1 1 0)     (1 0 0)                       1:3       67.3  +2.76 +1.65
Pt         (1 1 1)     (2 0 1)                      1:12       80.2  +1.38 +0.81
substrates that match: 11 of 29, the first 6 shown
```

```
S8: P1, a b c 7.510 11.251 16.211, angles 110.3 90.2 102.1, from DFT
substrate  face        film plane  cells, film:substrate  area (Å²)  film's strains (%)
Pt         (1 1 1)     (0 0 1)                      1:12       80.2  -0.35 -2.60
substrates that match: 1 of 29
```

```
S7: P1, a b c 7.460 11.368 15.804, angles 91.3 102.4 102.8, from DFT
substrate  face        film plane  cells, film:substrate  area (Å²)  film's strains (%)
BaF2       (1 1 1)     (0 1 0)                       1:7      115.2  +1.66 -1.55
Cu         (1 1 1)     (0 1 0)                      1:21      115.3  +1.69 -1.52
CaF2       (0 0 1)     (0 1 0)                       1:8      117.2  +2.94 -1.12
substrates that match: 3 of 29
```

Those substrates' conventional cells, in Å, as relaxed in r²SCAN+rVV10:
```
Pt       Fm-3m     3.929 3.929 3.929
Cu       Fm-3m     3.561 3.561 3.561
SrTiO3   Pm-3m     3.897 3.897 3.897
GaP      F-43m     5.439 5.439 5.439
Si       Fd-3m     5.434 5.434 5.434
CaF2     Fm-3m     5.413 5.413 5.413
KTaO3    Pm-3m     3.982 3.982 3.982
BaF2     Fm-3m     6.166 6.166 6.166
```
